# Isotope shifts of the vibrations: Ce2Zn3Te4F6, polymorph S1

The nominal charges in Ce2Zn3Te4F6 are Ce +4, Zn +2, Te -2 and F -1.

The modes are from r²SCAN+rVV10 with a Hubbard U of 3.59 eV on Ce, in our DFT code. The log of the vibrations tells of the spins and the U. In 1 of the 360 displaced cells the energy misses what the forces imply, by 1.8 meV, so the electrons probably settled in another state there. The force constants include those forces, so the modes and all that rests on them are unreliable, and a soft or imaginary one here doesn't show that the structure is unstable. The modes at 25 cm⁻¹ (A) and 26 cm⁻¹ (A) can't be told from zero, as the noise in the force constants is worth up to 45 cm⁻¹ there. Such modes are left out below.

Changing an isotope changes the masses and leaves the force constants alone, so the shifts show which atoms each line belongs to. The dynamical matrix was built again from the force constants that were calculated for the vibrations at Γ, with each of the elements below in turn given another mass, and modes were paired by the overlap of their eigenvectors. A star marks a pair whose squared overlap is under 0.7, where the new mass mixes neighbouring modes and the shift means little. The masses are physical constants.

| Element | Usual mass (amu) | Substituted mass (amu) |
| --- | --- | --- |
| Zn | 65.380 | 67.925 |
| Te | 127.600 | 129.906 |

| cm⁻¹ | Symmetry | Zn's share (%), and shift with ⁶⁸Zn (cm⁻¹) | Te's share (%), and shift with ¹³⁰Te (cm⁻¹) |
| --- | --- | --- | --- |
| 34.8 | A | 21, -0.14 | 70, -0.22 |
| 35.9 | A | 20, -0.14 | 72, -0.23 |
| 36.7 | A | 21, -0.15 | 33, -0.11 |
| 38.0 | A | 24, -0.17 | 62, -0.21 |
| 38.4 | A | 25, -0.19 | 68, -0.23 |
| 41.8 | A | 13, -0.11 | 35, -0.13 |
| 42.6 | A | 31, -0.26 | 63, -0.24 |
| 45.4 | A | 30, -0.27 | 62, -0.25 |
| 45.7 | A | 32, -0.28 | 61, -0.25 |
| 47.8 | A | 29, -0.26 | 61, -0.26 |
| 48.0 | A | 35, -0.32 | 59, -0.25 |
| 50.9 | A | 19, -0.19 | 39, -0.18 |
| 51.8 | A | 28, -0.28 | 67, -0.31 |
| 53.4 | A | 32, -0.33 | 61, -0.29 |
| 55.5 | A | 27, -0.29 | 50, -0.25 |
| 55.9 | A | 28, -0.30 | 50, -0.25 |
| 57.1 | A | 15, -0.17 | 33, -0.17 |
| 59.4 | A | 21, -0.24 | 39, -0.21 |
| 60.0 | A | 32, -0.37 | 49, -0.26 |
| 61.9 | A | 18, -0.22 | 36, -0.20 |
| 65.1 | A | 25, -0.32 | 47, -0.28 |
| 65.4 | A | 24, -0.32 | 38, -0.23 |
| 65.8 | A | 28, -0.36 | 32, -0.19 |
| 66.7 | A | 18, -0.21 | 36, -0.20 |
| 66.9 | A | 20, -0.27 | 37, -0.22 |
| 67.6 | A | 28, -0.35 | 49, -0.30 |
| 68.0 | A | 34, -0.44 | 55, -0.34 |
| 70.6 | A | 26, -0.35 | 38, -0.25 |
| 71.6 | A | 29, -0.40 | 48, -0.30 |
| 72.9 | A | 38, -0.53 | 49, -0.32 |
| 73.1 | A | 39, -0.55 | 53, -0.35 |
| 75.3 | A | 22, -0.31 | 53, -0.36 |
| 76.0 | A | 27, -0.40 | 55, -0.37 |
| 82.4 | A | 26, -0.41 | 60, -0.45 |
| 85.9 | A | 25, -0.43 | 62, -0.48 |
| 88.3 | A | 27, -0.47 | 66, -0.53 |
| 88.6 | A | 32, -0.55 | 58, -0.46 |
| 92.2 | A | 11, -0.21 | 38, -0.35 |
| 93.6 | A | 13, -0.23 | 41, -0.32 |
| 94.8 | A | 20, -0.35 | 50, -0.42 |
| 98.3 | A | 26, -0.50 | 62, -0.54 |
| 99.4 | A | 40, -0.77 | 44, -0.39 |
| 104.2 | A | 46, -0.94 | 40, -0.38 |
| 104.9 | A | 33, -0.68 | 40, -0.38 |
| 107.4 | A | 21, -0.44 | 42, -0.43 |
| 108.2 | A | 22, -0.49 | 31, -0.28 |
| 110.0 | A | 31, -0.64 | 30, -0.29 |
| 112.4 | A | 11, -0.23 | 13, -0.14 |
| 113.6 | A | 6, -0.15 | 16, -0.21 |
| 114.8 | A | 18, -0.38 | 50, -0.48 |
| 118.7 | A | 8, -0.18 | 76, -0.81 |
| 119.4 | A | 11, -0.29 | 45, -0.53 |
| 120.9 | A | 14, -0.33 | 34, -0.40 |
| 121.5 | A | 10, -0.18 | 51, -0.47 |
| 124.3 | A | 6, -0.15 | 24, -0.30 |
| 126.2 | A | 8, -0.08* | 14, -0.25* |
| 126.3 | A | 18, -0.58* | 75, -0.86 |
| 126.7 | A | 7, -0.15 | 47, -0.49* |
| 127.5 | A | 19, -0.44 | 67, -0.73 |
| 127.9 | A | 17, -0.37 | 61, -0.63 |
| 132.7 | A | 11, -0.29 | 38, -0.45 |
| 135.3 | A | 17, -0.44 | 54, -0.67 |
| 136.2 | A | 25, -0.64 | 51, -0.60 |
| 137.2 | A | 10, -0.28 | 55, -0.72 |
| 138.7 | A | 14, -0.42 | 25, -0.27 |
| 139.9 | A | 21, -0.53 | 17, -0.19 |
| 145.1 | A | 49, -1.31 | 38, -0.49 |
| 145.7 | A | 47, -1.35 | 24, -0.33 |
| 147.5 | A | 35, -0.92 | 31, -0.40 |
| 149.6 | A | 39, -1.15 | 28, -0.37 |
| 150.9 | A | 24, -0.51* | 16, -0.22 |
| 151.6 | A | 51, -1.54* | 36, -0.48 |
| 154.5 | A | 46, -1.33 | 46, -0.64 |
| 156.0 | A | 57, -1.68 | 34, -0.47 |
| 159.0 | A | 27, -0.77 | 20, -0.28 |
| 160.0 | A | 10, -0.31 | 4, -0.06 |
| 160.7 | A | 9, -0.30 | 7, -0.11 |
| 162.8 | A | 14, -0.48 | 19, -0.41 |
| 163.8 | A | 19, -0.62 | 77, -1.07 |
| 164.8 | A | 27, -0.94 | 58, -0.77 |
| 166.9 | A | 61, -1.90 | 35, -0.52 |
| 167.8 | A | 59, -1.86 | 37, -0.56 |
| 170.5 | A | 58, -1.87 | 34, -0.51 |
| 170.5 | A | 60, -1.89 | 35, -0.53 |
| 171.1 | A | 49, -1.56 | 48, -0.72 |
| 172.7 | A | 36, -1.32 | 20, -0.31 |
| 174.6 | A | 62, -2.00 | 32, -0.49 |
| 175.1 | A | 47, -1.53 | 47, -0.72 |
| 177.2 | A | 25, -1.04 | 9, -0.15 |
| 178.5 | A | 50, -1.71 | 29, -0.48 |
| 178.7 | A | 61, -1.98 | 35, -0.55 |
| 179.6 | A | 36, -1.09 | 38, -0.57 |
| 181.9 | A | 45, -1.54* | 23, -0.38 |
| 182.3 | A | 64, -2.23* | 31, -0.51 |
| 183.4 | A | 38, -1.39 | 29, -0.48 |
| 184.4 | A | 45, -1.71 | 35, -0.61 |
| 184.9 | A | 34, -1.14* | 21, -0.34 |
| 185.6 | A | 55, -2.00* | 40, -0.68 |
| 187.3 | A | 18, -0.24* | 14, -0.34* |
| 187.6 | A | 43, -1.58* | 30, -0.42* |
| 189.7 | A | 24, -0.85 | 67, -1.09 |
| 190.6 | A | 20, -0.70 | 46, -0.82 |
| 192.5 | A | 11, -0.33 | 18, -0.22 |
| 193.1 | A | 11, -0.36 | 7, -0.12 |
| 195.3 | A | 3, -0.12 | 2, -0.03 |
| 200.6 | A | 58, -2.17 | 38, -0.67 |
| 201.1 | A | 57, -2.13 | 36, -0.65 |
| 202.9 | A | 65, -2.51 | 26, -0.47 |
| 204.2 | A | 52, -2.19 | 23, -0.42 |
| 206.2 | A | 44, -1.95 | 21, -0.40 |
| 206.4 | A | 42, -1.95 | 20, -0.37 |
| 207.6 | A | 65, -2.57 | 24, -0.45 |
| 209.3 | A | 25, -1.06* | 8, -0.16 |
| 209.6 | A | 19, -0.45* | 6, -0.11 |
| 210.3 | A | 30, -1.49* | 11, -0.21 |
| 211.0 | A | 24, -0.75 | 12, -0.21 |
| 211.9 | A | 31, -0.95* | 14, -0.28 |
| 212.4 | A | 19, -0.25 | 8, -0.11 |
| 215.7 | A | 3, -0.10 | 1, -0.02 |
| 220.1 | A | 2, -0.07 | 1, -0.01 |
| 222.3 | A | 3, -0.10 | 1, -0.02 |
| 222.7 | A | 2, -0.08 | 1, -0.02 |
| 229.9 | A | 2, -0.07 | 1, -0.01 |
| 230.6 | A | 1, -0.06 | 1, -0.01 |
| 231.3 | A | 4, -0.16 | 1, -0.02 |
| 233.6 | A | 1, -0.03 | 1, -0.02 |
| 239.3 | A | 2, -0.07 | 0, -0.01 |
| 241.9 | A | 1, -0.05 | 0, -0.01 |
| 242.7 | A | 1, -0.04 | 0, -0.01 |
| 245.8 | A | 0, -0.02 | 0, 0.00 |
| 247.1 | A | 0, -0.02 | 0, -0.01 |
| 248.5 | A | 3, -0.14 | 1, -0.03 |
| 252.0 | A | 2, -0.08 | 1, -0.02 |
| 255.1 | A | 0, -0.01 | 0, 0.00 |
| 261.9 | A | 1, -0.04 | 1, -0.01 |
| 262.4 | A | 1, -0.05 | 1, -0.02 |
| 265.5 | A | 1, -0.06 | 1, -0.02 |
| 265.9 | A | 1, -0.04 | 0, -0.01 |
| 270.0 | A | 1, -0.03 | 0, 0.00 |
| 270.4 | A | 1, -0.03 | 0, -0.01 |
| 272.1 | A | 1, -0.05 | 0, -0.01 |
| 274.3 | A | 0, -0.01 | 0, 0.00 |
| 277.2 | A | 0, -0.01 | 0, 0.00 |
| 278.3 | A | 1, -0.03 | 0, -0.01 |
| 279.3 | A | 0, -0.02 | 0, -0.01 |
| 281.2 | A | 0, -0.01 | 0, 0.00 |
| 283.1 | A | 0, -0.02 | 0, 0.00 |
| 285.3 | A | 0, -0.02 | 0, 0.00 |
| 286.9 | A | 0, -0.02 | 0, -0.01 |
| 290.3 | A | 0, -0.01 | 0, -0.01 |
| 290.9 | A | 0, -0.01 | 0, -0.01 |
| 296.5 | A | 0, 0.00 | 0, 0.00 |
| 299.2 | A | 0, 0.00 | 0, 0.00 |
| 301.1 | A | 0, -0.01 | 0, 0.00 |
| 305.1 | A | 0, 0.00 | 0, 0.00 |
| 306.2 | A | 1, -0.04 | 1, -0.01 |
| 316.0 | A | 0, -0.02 | 0, -0.01 |
| 316.7 | A | 1, -0.04 | 0, -0.01 |
| 317.4 | A | 0, -0.02 | 0, -0.01 |
| 323.4 | A | 0, -0.02 | 0, 0.00 |
| 325.6 | A | 0, -0.01 | 0, 0.00 |
| 326.7 | A | 0, -0.03 | 0, 0.00 |
| 333.3 | A | 1, -0.06 | 0, 0.00 |
| 340.6 | A | 0, -0.01 | 0, 0.00 |
| 347.3 | A | 0, 0.00 | 0, 0.00 |
| 349.4 | A | 0, -0.01 | 0, 0.00 |
| 357.4 | A | 0, -0.02 | 0, 0.00 |
| 370.8 | A | 0, -0.02 | 0, 0.00 |
| 388.9 | A | 0, -0.02 | 0, 0.00 |
| 389.1 | A | 1, -0.04 | 0, 0.00 |
| 405.1 | A | 0, -0.01 | 0, 0.00 |
| 405.4 | A | 0, -0.01 | 0, 0.00 |
| 415.4 | A | 0, -0.02 | 0, 0.00 |
| 417.3 | A | 0, -0.02 | 0, 0.00 |
| 425.4 | A | 0, -0.04 | 0, 0.00 |

For a small change of mass, or a mode that the element dominates, and unless the mode mixes with a near one of its own symmetry, a shift is close to ω[√(1 − s(1 − m/m′)) − 1], where m and m′ are the two masses and s is the element's share of the kinetic energy. That is exact for a diatomic molecule, and for any mode to first order in the change of mass. For the mode at 208 cm⁻¹ (A) with ⁶⁸Zn that is 207.6 × [√(1 − 0.646 × 0.0375) − 1] = -2.53 cm⁻¹, against -2.57 from the whole matrix. The shifts are harmonic, and leave out the change of volume and the disorder of a mixture of isotopes.

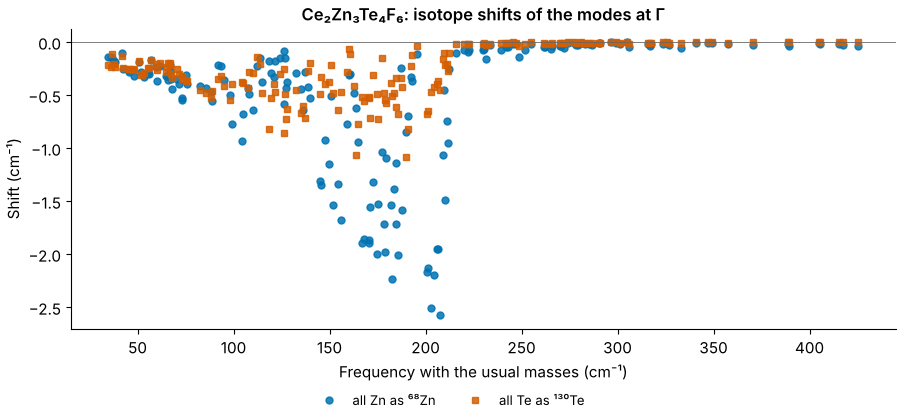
How far each real mode at Γ of polymorph S1 of Ce2Zn3Te4F6 moves when all atoms of one element are given another isotope's mass.

## Warnings and later runs

These are from the report's output for this calculation, and apply here too.

warning: in 1 of 360 displaced cells the energy misses what the forces imply, by 1.8 meV, probably in another electronic state; so these modes are unreliable, and a soft or imaginary one isn't proof of an instability
